# The melt: density, structure, diffusion, conductivity and viscosity: Sr2Eu2MnMo12Pb7O36, polymorph F3

The nominal charges in Sr2Eu2MnMo12Pb7O36 are Sr +2, Eu +2, Mn +2, Mo +4, Pb +2 and O -2.

Classical molecular dynamics of the melt in a learned interatomic potential, with diffusion from mean squared displacements and viscosity from the Green–Kubo relation. A melt has no memory of a polymorph, so this holds for the composition. The box holds 360 atoms for 82 ps, so the melt cannot part into two liquids or lose a gas as a real one might, and diffusion in so small a box is somewhat too slow. The nuclei are classical, and the potential has no explicit electrons.

A box of 360 atoms was melted at 2640 K and drawn out into a cube. Copies were run at 1.05, 1.2 and 1.35 times 1790 K, from which a slab of polymorph F3 showed signs of melting beside its melt in the runs on the crystal. The melting point may lie well below that. Each settled for 12 ps and was measured for 20 ps at zero pressure, and then ran for 50 ps at its mean volume with a weak thermostat. The time step was 2 fs.

A run is left out if it swelled to over 2.5 times the volume of the crystal at rest, as when something boils off, or if its volume drifted steadily by over 6% from the first three tenths of the measured stretch to the last three. So is any run hotter than one that swelled.

| T (K) | Volume over the crystal's | Drift (%) | Kept |
| --- | --- | --- | --- |
| 1880 | 1.61 ± 0.02 | 1.9 | yes |
| 2150 | 1.65 ± 0.03 | 0.8 | yes |
| 2420 | 1.72 ± 0.04 | 3.0 | yes |

## Density and heat capacity

The enthalpy is measured from the crystal at rest, whose volume is 12.39 Å³ per atom. Errors are from five blocks, and are doubled, since a melt's blocks are correlated. The density is 1.66054 × 61.865/V, where 61.865 is the mean atomic mass.

| T set (K) | T found (K) | Enthalpy (meV/atom) | V (Å³/atom) | Density (g/cm³) |
| --- | --- | --- | --- | --- |
| 1880 | 1898 | 705.0 ± 13.4 | 19.97 ± 0.26 | 5.143 ± 0.067 |
| 2150 | 2165 | 811.1 ± 2.7 | 20.44 ± 0.31 | 5.026 ± 0.077 |
| 2420 | 2391 | 914.5 ± 14.8 | 21.27 ± 0.45 | 4.829 ± 0.103 |

A melt that is still settling, or boiling, shows a drift. These are successive tenths of each measured stretch, as the enthalpy and V.

| Tenth | 1880 K | 2150 K | 2420 K |
| --- | --- | --- | --- |
| 1 | 709.1, 19.66 | 811.3, 20.43 | 889.6, 21.09 |
| 2 | 715.7, 19.58 | 807.7, 20.36 | 898.1, 21.49 |
| 3 | 711.4, 19.56 | 819.8, 19.95 | 887.2, 20.97 |
| 4 | 709.9, 20.05 | 796.4, 20.00 | 911.6, 20.81 |
| 5 | 709.6, 20.36 | 799.2, 20.03 | 909.5, 21.05 |
| 6 | 721.6, 20.28 | 823.5, 21.06 | 942.5, 20.96 |
| 7 | 708.6, 20.32 | 818.8, 21.37 | 930.5, 20.92 |
| 8 | 706.7, 20.12 | 801.7, 20.51 | 917.6, 21.15 |
| 9 | 680.5, 20.01 | 812.1, 20.07 | 921.4, 21.78 |
| 10 | 676.7, 19.79 | 820.2, 20.62 | 937.3, 22.50 |

A straight line's slope is Σ (T − T̄) y / Σ (T − T̄)², with the temperatures found, and its error is from the points' errors or their scatter, whichever is larger. With y = ln V the expansion is 15.41/121805 = 126 ± 50 × 10⁻⁶/K, and with y the enthalpy the heat capacity is 51671/121805 = 0.4242 meV/K per atom, or 4.92 ± 0.47 k.

## Structure

g(r) is the density of one element's atoms at a distance r from another's, over their mean density. It was gathered in steps of 0.05 Å, and is printed in steps of 0.1 Å from the first that isn't empty.

At 1880 K:

| r (Å) | O–O | O–Mn | O–Sr | O–Mo | O–Eu | O–Pb | Mn–Mn | Mn–Sr | Mn–Mo | Mn–Eu | Mn–Pb | Sr–Sr | Sr–Mo | Sr–Eu | Sr–Pb | Mo–Mo | Mo–Eu | Mo–Pb | Eu–Eu | Eu–Pb | Pb–Pb |
| --- | --- | --- | --- | --- | --- | --- | --- | --- | --- | --- | --- | --- | --- | --- | --- | --- | --- | --- | --- | --- | --- |
| 1.55 | 0 | 0 | 0 | 0.13 | 0 | 0 | 0 | 0 | 0 | 0 | 0 | 0 | 0 | 0 | 0 | 0 | 0 | 0 | 0 | 0 | 0 |
| 1.65 | 0 | 0.08 | 0 | 3.11 | 0 | 0 | 0 | 0 | 0 | 0 | 0 | 0 | 0 | 0 | 0 | 0 | 0 | 0 | 0 | 0 | 0 |
| 1.75 | 0 | 0.46 | 0 | 9.03 | 0 | 0 | 0 | 0 | 0 | 0 | 0 | 0 | 0 | 0 | 0 | 0 | 0 | 0 | 0 | 0 | 0 |
| 1.85 | 0 | 2.34 | 0 | 7.61 | 0.01 | 0 | 0 | 0 | 0 | 0 | 0 | 0 | 0 | 0 | 0 | 0 | 0 | 0 | 0 | 0 | 0 |
| 1.95 | 0 | 4.53 | 0.01 | 4.24 | 0.07 | 0.07 | 0 | 0 | 0 | 0 | 0 | 0 | 0 | 0 | 0 | 0 | 0 | 0 | 0 | 0 | 0 |
| 2.05 | 0.01 | 5.06 | 0.12 | 2.68 | 0.33 | 0.23 | 0 | 0 | 0 | 0 | 0 | 0 | 0 | 0 | 0 | 0.01 | 0 | 0 | 0 | 0 | 0 |
| 2.15 | 0.04 | 4.18 | 0.64 | 1.61 | 1.22 | 0.57 | 0 | 0 | 0 | 0 | 0 | 0 | 0 | 0 | 0 | 0.03 | 0 | 0 | 0 | 0 | 0 |
| 2.25 | 0.14 | 2.84 | 1.91 | 0.95 | 2.47 | 0.81 | 0 | 0 | 0 | 0 | 0 | 0 | 0 | 0 | 0 | 0.17 | 0 | 0 | 0 | 0 | 0 |
| 2.35 | 0.35 | 1.83 | 3.00 | 0.57 | 3.20 | 0.86 | 0 | 0 | 0 | 0 | 0 | 0 | 0 | 0 | 0 | 0.49 | 0 | 0 | 0 | 0 | 0 |
| 2.45 | 0.73 | 1.44 | 3.31 | 0.36 | 3.46 | 0.93 | 0 | 0 | 0.07 | 0 | 0.03 | 0 | 0 | 0 | 0 | 1.05 | 0 | 0 | 0 | 0 | 0.01 |
| 2.55 | 1.27 | 1.06 | 3.33 | 0.25 | 2.94 | 0.76 | 0 | 0 | 0.08 | 0 | 0.03 | 0 | 0 | 0 | 0 | 1.65 | 0 | 0.03 | 0 | 0 | 0.07 |
| 2.65 | 1.85 | 0.73 | 2.76 | 0.24 | 2.63 | 0.77 | 0 | 0 | 0.25 | 0 | 0.15 | 0 | 0 | 0 | 0 | 1.89 | 0.01 | 0.06 | 0 | 0 | 0.23 |
| 2.75 | 2.33 | 0.66 | 2.22 | 0.23 | 2.16 | 0.76 | 0 | 0 | 0.28 | 0 | 0.14 | 0 | 0 | 0 | 0 | 2.02 | 0.01 | 0.14 | 0 | 0.01 | 1.07 |
| 2.85 | 2.54 | 0.57 | 1.76 | 0.22 | 1.71 | 0.73 | 0.62 | 0 | 0.90 | 0 | 0.29 | 0 | 0.03 | 0 | 0 | 1.92 | 0.04 | 0.25 | 0 | 0 | 2.20 |
| 2.95 | 2.41 | 0.58 | 1.44 | 0.28 | 1.24 | 0.67 | 0.57 | 0 | 1.35 | 0.07 | 0.37 | 0 | 0.13 | 0 | 0.02 | 1.80 | 0.12 | 0.34 | 0 | 0.03 | 3.71 |
| 3.05 | 2.03 | 0.58 | 1.17 | 0.36 | 1.08 | 0.66 | 0.27 | 0.14 | 1.77 | 0.07 | 0.41 | 0 | 0.27 | 0 | 0.01 | 1.45 | 0.35 | 0.36 | 0 | 0.03 | 4.81 |
| 3.15 | 1.68 | 0.67 | 0.94 | 0.44 | 0.87 | 0.66 | 0.76 | 0.25 | 2.34 | 0.58 | 0.58 | 0.06 | 0.63 | 0.03 | 0.07 | 1.45 | 0.71 | 0.53 | 0.07 | 0.09 | 4.60 |
| 3.25 | 1.38 | 0.67 | 0.84 | 0.54 | 0.88 | 0.63 | 1.43 | 0.72 | 2.77 | 0.42 | 0.50 | 0.12 | 1.10 | 0 | 0.07 | 1.34 | 1.24 | 0.64 | 0.12 | 0.17 | 4.87 |
| 3.35 | 1.15 | 0.64 | 0.75 | 0.65 | 0.75 | 0.62 | 1.83 | 0.51 | 2.95 | 1.08 | 0.73 | 0 | 1.70 | 0.20 | 0.11 | 1.28 | 1.82 | 0.78 | 0 | 0.21 | 4.50 |
| 3.45 | 1.03 | 0.72 | 0.74 | 0.75 | 0.66 | 0.67 | 1.29 | 1.23 | 3.18 | 1.02 | 0.77 | 0.16 | 2.16 | 0.29 | 0.24 | 1.20 | 2.31 | 0.94 | 0 | 0.24 | 4.21 |
| 3.55 | 0.96 | 0.81 | 0.79 | 0.87 | 0.72 | 0.64 | 0.81 | 1.01 | 3.23 | 0.96 | 0.78 | 0.36 | 2.47 | 0.58 | 0.29 | 1.18 | 2.54 | 0.97 | 0.20 | 0.28 | 3.72 |
| 3.65 | 0.90 | 0.93 | 0.74 | 0.95 | 0.71 | 0.65 | 1.33 | 1.15 | 3.19 | 1.19 | 0.91 | 0.34 | 2.69 | 0.57 | 0.28 | 1.22 | 2.64 | 1.10 | 0.71 | 0.48 | 3.16 |
| 3.75 | 0.87 | 1.01 | 0.74 | 1.02 | 0.70 | 0.66 | 0.71 | 1.27 | 2.79 | 1.72 | 0.80 | 0.54 | 2.84 | 0.95 | 0.43 | 1.16 | 2.97 | 1.16 | 0.64 | 0.54 | 2.77 |
| 3.85 | 0.83 | 1.01 | 0.77 | 1.08 | 0.80 | 0.65 | 1.20 | 1.37 | 2.20 | 1.33 | 0.66 | 0.69 | 3.00 | 1.46 | 0.42 | 0.99 | 3.00 | 1.19 | 0.56 | 0.61 | 2.45 |
| 3.95 | 0.83 | 1.10 | 0.81 | 1.14 | 0.86 | 0.66 | 1.15 | 1.84 | 1.69 | 1.75 | 0.97 | 0.81 | 2.85 | 1.45 | 0.53 | 0.88 | 3.01 | 1.17 | 0.82 | 0.61 | 1.98 |
| 4.05 | 0.83 | 1.15 | 0.83 | 1.22 | 0.84 | 0.70 | 0.46 | 1.20 | 1.31 | 1.24 | 0.89 | 1.01 | 2.75 | 1.43 | 0.55 | 0.84 | 2.81 | 1.18 | 1.20 | 0.73 | 1.87 |
| 4.15 | 0.80 | 1.30 | 0.96 | 1.25 | 0.90 | 0.69 | 0.15 | 1.22 | 1.00 | 1.59 | 0.77 | 1.26 | 2.45 | 1.72 | 0.66 | 0.87 | 2.35 | 1.08 | 1.07 | 0.61 | 1.73 |
| 4.25 | 0.82 | 1.29 | 1.02 | 1.30 | 1.07 | 0.70 | 0.42 | 1.20 | 0.86 | 1.58 | 0.68 | 1.02 | 1.95 | 1.51 | 0.64 | 0.87 | 1.88 | 1.00 | 1.09 | 0.74 | 1.66 |
| 4.35 | 0.81 | 1.42 | 1.05 | 1.33 | 1.13 | 0.72 | 0.27 | 1.08 | 0.74 | 1.31 | 0.73 | 1.35 | 1.61 | 1.58 | 0.60 | 0.92 | 1.45 | 0.95 | 1.38 | 0.68 | 1.56 |
| 4.45 | 0.83 | 1.55 | 1.13 | 1.34 | 1.21 | 0.76 | 0.64 | 0.93 | 0.64 | 1.32 | 0.71 | 1.32 | 1.30 | 1.91 | 0.58 | 0.93 | 1.22 | 0.87 | 1.28 | 0.71 | 1.59 |
| 4.55 | 0.87 | 1.57 | 1.26 | 1.31 | 1.32 | 0.76 | 0.12 | 1.04 | 0.63 | 0.98 | 0.65 | 1.10 | 1.11 | 2.11 | 0.61 | 1.00 | 1.02 | 0.78 | 0.92 | 0.69 | 1.36 |
| 4.65 | 0.91 | 1.58 | 1.35 | 1.26 | 1.35 | 0.81 | 0.35 | 0.91 | 0.66 | 0.82 | 0.76 | 1.65 | 0.91 | 1.41 | 0.63 | 1.08 | 0.76 | 0.74 | 1.06 | 0.63 | 1.43 |
| 4.75 | 0.95 | 1.46 | 1.43 | 1.21 | 1.47 | 0.79 | 0.90 | 0.85 | 0.67 | 1.10 | 0.63 | 1.32 | 0.77 | 1.52 | 0.57 | 1.10 | 0.77 | 0.76 | 0.79 | 0.61 | 1.29 |
| 4.85 | 1.02 | 1.47 | 1.43 | 1.18 | 1.52 | 0.86 | 0.32 | 0.94 | 0.67 | 1.05 | 0.62 | 1.19 | 0.66 | 1.48 | 0.61 | 1.14 | 0.65 | 0.73 | 1.08 | 0.69 | 1.42 |
| 4.95 | 1.05 | 1.26 | 1.53 | 1.10 | 1.50 | 0.86 | 0.41 | 1.35 | 0.80 | 0.96 | 0.67 | 1.38 | 0.73 | 1.39 | 0.58 | 1.17 | 0.61 | 0.71 | 1.04 | 0.53 | 1.45 |
| 5.05 | 1.11 | 1.18 | 1.53 | 1.04 | 1.50 | 0.88 | 0.80 | 0.97 | 0.76 | 0.80 | 0.61 | 1.17 | 0.68 | 1.07 | 0.63 | 1.19 | 0.63 | 0.71 | 0.87 | 0.62 | 1.36 |
| 5.15 | 1.13 | 1.04 | 1.50 | 1.00 | 1.49 | 0.87 | 1.15 | 0.62 | 0.77 | 0.99 | 0.67 | 0.81 | 0.70 | 1.22 | 0.55 | 1.17 | 0.61 | 0.73 | 0.77 | 0.61 | 1.41 |
| 5.25 | 1.16 | 0.92 | 1.46 | 0.99 | 1.36 | 0.89 | 0.92 | 1.32 | 0.88 | 0.95 | 0.69 | 0.69 | 0.64 | 1.31 | 0.59 | 1.21 | 0.64 | 0.71 | 0.95 | 0.69 | 1.46 |
| 5.35 | 1.18 | 0.90 | 1.33 | 0.97 | 1.25 | 0.88 | 1.43 | 1.49 | 0.85 | 1.02 | 0.69 | 0.91 | 0.68 | 1.03 | 0.58 | 1.28 | 0.69 | 0.76 | 0.67 | 0.62 | 1.51 |
| 5.45 | 1.19 | 0.87 | 1.16 | 0.94 | 1.16 | 0.87 | 0.68 | 1.13 | 0.93 | 0.86 | 0.76 | 1.05 | 0.70 | 1.33 | 0.63 | 1.22 | 0.66 | 0.77 | 0.90 | 0.62 | 1.46 |
| 5.55 | 1.18 | 0.83 | 1.09 | 0.96 | 1.05 | 0.87 | 0.50 | 1.22 | 0.92 | 1.26 | 0.83 | 0.99 | 0.75 | 1.07 | 0.68 | 1.24 | 0.72 | 0.74 | 1.03 | 0.67 | 1.51 |
| 5.65 | 1.16 | 0.86 | 1.03 | 0.96 | 1.01 | 0.88 | 1.59 | 1.36 | 0.93 | 0.88 | 0.72 | 0.84 | 0.83 | 1.31 | 0.65 | 1.20 | 0.72 | 0.78 | 0.90 | 0.62 | 1.45 |
| 5.75 | 1.14 | 0.79 | 0.98 | 0.99 | 0.91 | 0.86 | 0.92 | 1.40 | 1.07 | 1.00 | 0.88 | 1.04 | 0.75 | 1.26 | 0.55 | 1.23 | 0.80 | 0.80 | 0.85 | 0.67 | 1.56 |
| 5.85 | 1.12 | 0.80 | 0.91 | 1.01 | 0.89 | 0.88 | 1.04 | 1.24 | 1.09 | 1.24 | 0.76 | 0.84 | 0.82 | 1.23 | 0.66 | 1.22 | 0.80 | 0.80 | 0.78 | 0.75 | 1.55 |
| 5.95 | 1.10 | 0.82 | 0.91 | 1.02 | 0.89 | 0.86 | 1.00 | 1.33 | 1.04 | 1.02 | 0.98 | 0.97 | 0.91 | 1.27 | 0.63 | 1.17 | 0.86 | 0.79 | 0.93 | 0.73 | 1.50 |

At 2150 K:

| r (Å) | O–O | O–Mn | O–Sr | O–Mo | O–Eu | O–Pb | Mn–Mn | Mn–Sr | Mn–Mo | Mn–Eu | Mn–Pb | Sr–Sr | Sr–Mo | Sr–Eu | Sr–Pb | Mo–Mo | Mo–Eu | Mo–Pb | Eu–Eu | Eu–Pb | Pb–Pb |
| --- | --- | --- | --- | --- | --- | --- | --- | --- | --- | --- | --- | --- | --- | --- | --- | --- | --- | --- | --- | --- | --- |
| 1.55 | 0 | 0 | 0 | 0.16 | 0 | 0 | 0 | 0 | 0 | 0 | 0 | 0 | 0 | 0 | 0 | 0 | 0 | 0 | 0 | 0 | 0 |
| 1.65 | 0 | 0.05 | 0 | 3.28 | 0 | 0 | 0 | 0 | 0 | 0 | 0 | 0 | 0 | 0 | 0 | 0 | 0 | 0 | 0 | 0 | 0 |
| 1.75 | 0 | 0.65 | 0 | 8.95 | 0 | 0 | 0 | 0 | 0 | 0 | 0 | 0 | 0 | 0 | 0 | 0 | 0 | 0 | 0 | 0 | 0 |
| 1.85 | 0 | 2.77 | 0 | 7.47 | 0.03 | 0.02 | 0 | 0 | 0 | 0 | 0 | 0 | 0 | 0 | 0 | 0 | 0 | 0 | 0 | 0 | 0 |
| 1.95 | 0 | 4.26 | 0.02 | 4.41 | 0.15 | 0.12 | 0 | 0 | 0 | 0 | 0 | 0 | 0 | 0 | 0 | 0 | 0 | 0 | 0 | 0 | 0 |
| 2.05 | 0.01 | 5.07 | 0.23 | 2.67 | 0.49 | 0.38 | 0 | 0 | 0 | 0 | 0 | 0 | 0 | 0 | 0 | 0.01 | 0 | 0 | 0 | 0 | 0 |
| 2.15 | 0.05 | 3.63 | 0.87 | 1.66 | 1.39 | 0.72 | 0 | 0 | 0 | 0 | 0 | 0 | 0 | 0 | 0 | 0.07 | 0 | 0 | 0 | 0 | 0 |
| 2.25 | 0.16 | 2.74 | 1.94 | 0.99 | 2.62 | 0.92 | 0 | 0 | 0 | 0 | 0 | 0 | 0 | 0 | 0 | 0.28 | 0 | 0 | 0 | 0 | 0 |
| 2.35 | 0.38 | 2.01 | 2.83 | 0.59 | 3.18 | 0.94 | 0 | 0 | 0.02 | 0 | 0 | 0 | 0 | 0 | 0 | 0.61 | 0 | 0 | 0 | 0 | 0 |
| 2.45 | 0.78 | 1.36 | 3.12 | 0.41 | 3.29 | 0.97 | 0.44 | 0 | 0.07 | 0 | 0.06 | 0 | 0 | 0 | 0 | 1.05 | 0 | 0 | 0 | 0 | 0.02 |
| 2.55 | 1.28 | 0.97 | 3.05 | 0.27 | 2.90 | 0.89 | 0.39 | 0 | 0.37 | 0 | 0 | 0 | 0 | 0 | 0 | 1.45 | 0 | 0.02 | 0 | 0 | 0.07 |
| 2.65 | 1.82 | 0.91 | 2.72 | 0.24 | 2.45 | 0.86 | 0 | 0 | 0.37 | 0 | 0.05 | 0 | 0.01 | 0 | 0 | 1.93 | 0 | 0.09 | 0 | 0 | 0.55 |
| 2.75 | 2.24 | 0.75 | 2.19 | 0.26 | 1.97 | 0.82 | 0.69 | 0 | 0.63 | 0 | 0.15 | 0 | 0.01 | 0 | 0 | 1.80 | 0.01 | 0.16 | 0 | 0.01 | 1.26 |
| 2.85 | 2.42 | 0.65 | 1.67 | 0.26 | 1.53 | 0.72 | 1.61 | 0 | 1.47 | 0 | 0.32 | 0 | 0.03 | 0 | 0 | 1.83 | 0.04 | 0.26 | 0 | 0.01 | 2.06 |
| 2.95 | 2.31 | 0.74 | 1.45 | 0.31 | 1.31 | 0.73 | 2.12 | 0.07 | 1.72 | 0.38 | 0.23 | 0 | 0.15 | 0 | 0.02 | 1.63 | 0.18 | 0.36 | 0 | 0.03 | 3.29 |
| 3.05 | 2.03 | 0.62 | 1.12 | 0.38 | 1.11 | 0.71 | 1.69 | 0.35 | 1.69 | 0.56 | 0.44 | 0 | 0.35 | 0 | 0.04 | 1.46 | 0.41 | 0.45 | 0 | 0.04 | 3.93 |
| 3.15 | 1.67 | 0.67 | 1.01 | 0.51 | 0.95 | 0.68 | 1.57 | 0.26 | 2.27 | 0.65 | 0.43 | 0.13 | 0.75 | 0 | 0.06 | 1.41 | 0.88 | 0.61 | 0 | 0.14 | 4.14 |
| 3.25 | 1.38 | 0.68 | 0.87 | 0.58 | 0.84 | 0.63 | 1.97 | 0.86 | 3.03 | 0.86 | 0.63 | 0.06 | 1.10 | 0.09 | 0.11 | 1.33 | 1.25 | 0.73 | 0.12 | 0.26 | 4.11 |
| 3.35 | 1.16 | 0.68 | 0.81 | 0.69 | 0.77 | 0.66 | 2.55 | 1.15 | 3.23 | 1.33 | 0.63 | 0.11 | 1.92 | 0.26 | 0.17 | 1.14 | 1.86 | 0.81 | 0.06 | 0.34 | 3.96 |
| 3.45 | 1.06 | 0.85 | 0.76 | 0.78 | 0.71 | 0.67 | 2.61 | 1.42 | 3.13 | 1.26 | 0.86 | 0.38 | 1.92 | 0.25 | 0.27 | 1.11 | 2.29 | 0.96 | 0.49 | 0.34 | 3.51 |
| 3.55 | 0.97 | 0.95 | 0.78 | 0.87 | 0.73 | 0.65 | 1.23 | 1.24 | 3.20 | 1.03 | 0.91 | 0.25 | 2.40 | 0.31 | 0.39 | 1.16 | 2.48 | 1.11 | 0.72 | 0.57 | 3.25 |
| 3.65 | 0.90 | 0.90 | 0.71 | 0.96 | 0.72 | 0.69 | 2.74 | 1.31 | 2.79 | 1.51 | 0.74 | 0.44 | 2.36 | 0.73 | 0.42 | 1.27 | 2.67 | 1.23 | 0.63 | 0.62 | 2.83 |
| 3.75 | 0.87 | 1.01 | 0.76 | 1.00 | 0.71 | 0.67 | 1.86 | 1.53 | 2.38 | 1.80 | 0.61 | 0.60 | 2.55 | 0.69 | 0.42 | 1.15 | 2.84 | 1.25 | 1.11 | 0.69 | 2.42 |
| 3.85 | 0.83 | 1.00 | 0.78 | 1.06 | 0.78 | 0.68 | 1.75 | 1.31 | 2.31 | 1.09 | 0.82 | 1.01 | 2.96 | 1.08 | 0.59 | 1.01 | 2.92 | 1.23 | 1.27 | 0.73 | 2.28 |
| 3.95 | 0.83 | 1.10 | 0.82 | 1.14 | 0.84 | 0.69 | 1.32 | 1.54 | 2.00 | 1.58 | 0.85 | 0.58 | 2.68 | 1.17 | 0.58 | 0.94 | 2.76 | 1.16 | 1.51 | 0.77 | 2.21 |
| 4.05 | 0.84 | 1.17 | 0.89 | 1.20 | 0.84 | 0.71 | 0.63 | 1.51 | 1.44 | 1.39 | 0.72 | 0.95 | 2.60 | 1.37 | 0.65 | 0.94 | 2.36 | 1.22 | 1.55 | 0.96 | 1.96 |
| 4.15 | 0.81 | 1.24 | 0.96 | 1.21 | 0.97 | 0.71 | 0.76 | 1.78 | 1.15 | 1.44 | 0.69 | 1.13 | 2.34 | 1.40 | 0.65 | 0.86 | 2.20 | 1.05 | 1.21 | 0.78 | 1.69 |
| 4.25 | 0.82 | 1.31 | 0.97 | 1.29 | 1.02 | 0.75 | 1.74 | 1.30 | 1.09 | 1.08 | 0.69 | 1.58 | 1.93 | 1.24 | 0.64 | 0.87 | 1.69 | 1.01 | 1.26 | 0.79 | 1.68 |
| 4.35 | 0.82 | 1.41 | 1.06 | 1.28 | 1.13 | 0.77 | 0.97 | 1.24 | 0.98 | 1.00 | 0.51 | 1.41 | 1.47 | 1.37 | 0.72 | 0.92 | 1.43 | 0.93 | 2.10 | 0.65 | 1.37 |
| 4.45 | 0.86 | 1.52 | 1.19 | 1.28 | 1.14 | 0.77 | 0.53 | 1.11 | 0.84 | 1.02 | 0.59 | 1.38 | 1.34 | 1.58 | 0.72 | 0.94 | 1.22 | 0.90 | 1.38 | 0.76 | 1.47 |
| 4.55 | 0.88 | 1.48 | 1.16 | 1.30 | 1.26 | 0.81 | 0.50 | 1.20 | 0.88 | 0.85 | 0.57 | 1.13 | 1.06 | 1.34 | 0.75 | 0.98 | 1.06 | 0.78 | 1.60 | 0.79 | 1.50 |
| 4.65 | 0.89 | 1.52 | 1.28 | 1.25 | 1.34 | 0.82 | 0.72 | 0.84 | 0.78 | 0.87 | 0.58 | 1.50 | 0.83 | 1.31 | 0.62 | 0.99 | 0.88 | 0.75 | 1.23 | 0.74 | 1.40 |
| 4.75 | 0.95 | 1.49 | 1.35 | 1.20 | 1.31 | 0.85 | 1.15 | 1.07 | 0.81 | 0.72 | 0.58 | 1.15 | 0.84 | 1.21 | 0.58 | 1.03 | 0.79 | 0.77 | 1.41 | 0.64 | 1.28 |
| 4.85 | 1.03 | 1.42 | 1.47 | 1.14 | 1.37 | 0.87 | 1.22 | 1.05 | 0.94 | 1.08 | 0.48 | 1.10 | 0.78 | 1.12 | 0.58 | 1.02 | 0.74 | 0.75 | 1.05 | 0.73 | 1.38 |
| 4.95 | 1.05 | 1.33 | 1.47 | 1.10 | 1.53 | 0.91 | 0.95 | 0.77 | 0.97 | 0.82 | 0.50 | 1.38 | 0.71 | 1.30 | 0.63 | 1.07 | 0.71 | 0.73 | 1.03 | 0.67 | 1.31 |
| 5.05 | 1.09 | 1.26 | 1.48 | 1.06 | 1.45 | 0.90 | 0.61 | 1.20 | 0.90 | 0.94 | 0.55 | 1.38 | 0.62 | 1.21 | 0.58 | 1.14 | 0.62 | 0.67 | 1.15 | 0.69 | 1.34 |
| 5.15 | 1.12 | 1.12 | 1.43 | 1.02 | 1.37 | 0.92 | 0.99 | 1.30 | 1.10 | 0.86 | 0.66 | 1.08 | 0.75 | 1.14 | 0.72 | 1.16 | 0.69 | 0.72 | 0.93 | 0.70 | 1.36 |
| 5.25 | 1.15 | 1.03 | 1.37 | 1.02 | 1.35 | 0.91 | 1.04 | 1.01 | 1.23 | 0.85 | 0.61 | 1.04 | 0.59 | 1.16 | 0.59 | 1.19 | 0.65 | 0.70 | 1.11 | 0.68 | 1.33 |
| 5.35 | 1.15 | 1.00 | 1.27 | 0.98 | 1.23 | 0.88 | 1.09 | 0.86 | 1.13 | 1.09 | 0.67 | 1.00 | 0.65 | 1.17 | 0.61 | 1.19 | 0.62 | 0.70 | 1.07 | 0.65 | 1.47 |
| 5.45 | 1.16 | 0.90 | 1.15 | 0.97 | 1.14 | 0.89 | 0.61 | 1.01 | 1.15 | 0.79 | 0.64 | 1.34 | 0.65 | 0.99 | 0.57 | 1.21 | 0.65 | 0.73 | 0.88 | 0.62 | 1.38 |
| 5.55 | 1.15 | 0.87 | 1.13 | 0.98 | 1.06 | 0.90 | 1.77 | 0.89 | 1.16 | 0.80 | 0.60 | 1.23 | 0.68 | 1.11 | 0.72 | 1.22 | 0.73 | 0.75 | 0.86 | 0.69 | 1.48 |
| 5.65 | 1.14 | 0.93 | 1.01 | 0.99 | 1.00 | 0.86 | 1.22 | 1.41 | 1.27 | 1.06 | 0.66 | 1.14 | 0.76 | 1.05 | 0.67 | 1.25 | 0.81 | 0.76 | 1.28 | 0.64 | 1.46 |
| 5.75 | 1.11 | 0.93 | 0.94 | 1.00 | 0.89 | 0.88 | 1.42 | 1.18 | 1.19 | 0.99 | 0.60 | 1.36 | 0.72 | 1.01 | 0.66 | 1.21 | 0.80 | 0.76 | 0.94 | 0.64 | 1.53 |
| 5.85 | 1.10 | 0.91 | 0.95 | 1.01 | 0.91 | 0.86 | 1.68 | 1.29 | 1.20 | 1.23 | 0.76 | 1.01 | 0.81 | 1.08 | 0.74 | 1.20 | 0.78 | 0.79 | 1.08 | 0.72 | 1.50 |
| 5.95 | 1.09 | 0.88 | 0.90 | 1.03 | 0.87 | 0.87 | 1.32 | 1.38 | 1.17 | 1.16 | 0.77 | 1.21 | 0.79 | 1.11 | 0.69 | 1.13 | 0.92 | 0.78 | 1.12 | 0.77 | 1.50 |

At 2420 K:

| r (Å) | O–O | O–Mn | O–Sr | O–Mo | O–Eu | O–Pb | Mn–Mn | Mn–Sr | Mn–Mo | Mn–Eu | Mn–Pb | Sr–Sr | Sr–Mo | Sr–Eu | Sr–Pb | Mo–Mo | Mo–Eu | Mo–Pb | Eu–Eu | Eu–Pb | Pb–Pb |
| --- | --- | --- | --- | --- | --- | --- | --- | --- | --- | --- | --- | --- | --- | --- | --- | --- | --- | --- | --- | --- | --- |
| 1.55 | 0 | 0.02 | 0 | 0.23 | 0 | 0 | 0 | 0 | 0 | 0 | 0 | 0 | 0 | 0 | 0 | 0 | 0 | 0 | 0 | 0 | 0 |
| 1.65 | 0 | 0.14 | 0 | 3.59 | 0 | 0 | 0 | 0 | 0 | 0 | 0 | 0 | 0 | 0 | 0 | 0 | 0 | 0 | 0 | 0 | 0 |
| 1.75 | 0 | 0.91 | 0 | 8.75 | 0.01 | 0 | 0 | 0 | 0 | 0 | 0 | 0 | 0 | 0 | 0 | 0 | 0 | 0 | 0 | 0 | 0 |
| 1.85 | 0 | 2.91 | 0.01 | 7.82 | 0.03 | 0.02 | 0 | 0 | 0 | 0 | 0 | 0 | 0 | 0 | 0 | 0 | 0 | 0 | 0 | 0 | 0 |
| 1.95 | 0 | 4.42 | 0.02 | 4.72 | 0.19 | 0.15 | 0 | 0 | 0 | 0 | 0 | 0 | 0 | 0 | 0 | 0 | 0 | 0 | 0 | 0 | 0 |
| 2.05 | 0.01 | 4.31 | 0.33 | 2.68 | 0.59 | 0.37 | 0 | 0 | 0 | 0 | 0 | 0 | 0 | 0 | 0 | 0.02 | 0 | 0 | 0 | 0 | 0 |
| 2.15 | 0.07 | 3.49 | 0.92 | 1.60 | 1.51 | 0.78 | 0 | 0 | 0 | 0 | 0 | 0 | 0 | 0 | 0 | 0.06 | 0 | 0 | 0 | 0 | 0 |
| 2.25 | 0.21 | 2.58 | 1.99 | 0.89 | 2.40 | 0.94 | 0 | 0 | 0.02 | 0 | 0 | 0 | 0 | 0 | 0 | 0.20 | 0 | 0 | 0 | 0 | 0 |
| 2.35 | 0.43 | 1.90 | 2.64 | 0.55 | 2.99 | 1.04 | 0.50 | 0 | 0.02 | 0 | 0 | 0 | 0 | 0 | 0 | 0.49 | 0 | 0 | 0 | 0 | 0 |
| 2.45 | 0.79 | 1.40 | 3.09 | 0.41 | 3.08 | 0.99 | 0 | 0 | 0.15 | 0 | 0 | 0 | 0 | 0 | 0 | 0.81 | 0 | 0.01 | 0 | 0 | 0.01 |
| 2.55 | 1.27 | 1.02 | 3.00 | 0.29 | 2.77 | 0.98 | 0.82 | 0 | 0.17 | 0 | 0.03 | 0 | 0 | 0 | 0 | 1.08 | 0 | 0.09 | 0 | 0 | 0.06 |
| 2.65 | 1.70 | 0.93 | 2.51 | 0.28 | 2.43 | 0.94 | 1.15 | 0 | 0.58 | 0 | 0.16 | 0 | 0 | 0 | 0 | 1.23 | 0 | 0.20 | 0 | 0.01 | 0.45 |
| 2.75 | 2.07 | 0.75 | 2.02 | 0.25 | 1.93 | 0.89 | 0.72 | 0 | 0.90 | 0.09 | 0.38 | 0 | 0.01 | 0 | 0 | 1.29 | 0.01 | 0.41 | 0 | 0 | 1.02 |
| 2.85 | 2.22 | 0.63 | 1.73 | 0.27 | 1.63 | 0.90 | 0.66 | 0 | 1.13 | 0.08 | 0.38 | 0 | 0.02 | 0 | 0 | 1.37 | 0.07 | 0.56 | 0 | 0.01 | 1.69 |
| 2.95 | 2.15 | 0.68 | 1.41 | 0.33 | 1.30 | 0.80 | 0.93 | 0.23 | 1.39 | 0.23 | 0.53 | 0 | 0.16 | 0 | 0.02 | 1.27 | 0.24 | 0.74 | 0 | 0.07 | 2.65 |
| 3.05 | 1.96 | 0.64 | 1.20 | 0.39 | 1.06 | 0.83 | 1.16 | 0.14 | 1.97 | 0.29 | 0.42 | 0 | 0.50 | 0.07 | 0.11 | 1.14 | 0.56 | 0.69 | 0 | 0.13 | 3.41 |
| 3.15 | 1.67 | 0.58 | 1.13 | 0.46 | 0.90 | 0.79 | 2.46 | 0.48 | 2.55 | 0.81 | 0.61 | 0.07 | 0.73 | 0.03 | 0.20 | 1.20 | 1.05 | 0.85 | 0 | 0.16 | 3.25 |
| 3.25 | 1.39 | 0.69 | 0.80 | 0.54 | 0.88 | 0.75 | 3.86 | 0.64 | 2.74 | 1.02 | 0.71 | 0.13 | 1.21 | 0 | 0.20 | 1.16 | 1.49 | 0.95 | 0.32 | 0.20 | 3.10 |
| 3.35 | 1.19 | 0.78 | 0.80 | 0.66 | 0.81 | 0.79 | 0.72 | 0.96 | 2.63 | 1.26 | 0.78 | 0.24 | 1.49 | 0.15 | 0.39 | 1.05 | 1.80 | 1.18 | 0.36 | 0.41 | 3.30 |
| 3.45 | 1.04 | 0.90 | 0.80 | 0.72 | 0.75 | 0.79 | 2.04 | 0.85 | 2.71 | 1.42 | 0.91 | 0.17 | 2.03 | 0.23 | 0.41 | 1.10 | 2.17 | 1.26 | 0.62 | 0.50 | 2.97 |
| 3.55 | 0.98 | 0.76 | 0.72 | 0.81 | 0.73 | 0.80 | 2.35 | 0.81 | 2.77 | 1.88 | 0.97 | 0.32 | 2.50 | 0.29 | 0.49 | 1.18 | 2.60 | 1.29 | 0.75 | 0.71 | 2.42 |
| 3.65 | 0.93 | 1.01 | 0.74 | 0.86 | 0.66 | 0.81 | 2.65 | 1.07 | 2.69 | 1.99 | 0.86 | 0.61 | 2.54 | 0.46 | 0.62 | 1.15 | 2.49 | 1.32 | 0.76 | 0.84 | 2.08 |
| 3.75 | 0.86 | 0.87 | 0.79 | 0.94 | 0.72 | 0.81 | 2.12 | 0.87 | 2.45 | 2.56 | 0.86 | 0.86 | 2.77 | 0.58 | 0.64 | 1.07 | 2.76 | 1.32 | 1.00 | 0.83 | 2.22 |
| 3.85 | 0.86 | 1.13 | 0.79 | 0.99 | 0.74 | 0.81 | 2.37 | 1.15 | 1.92 | 1.64 | 0.65 | 0.68 | 2.87 | 0.93 | 0.74 | 0.95 | 2.78 | 1.35 | 0.96 | 0.94 | 1.94 |
| 3.95 | 0.82 | 0.97 | 0.84 | 1.05 | 0.85 | 0.79 | 2.42 | 1.64 | 1.67 | 2.48 | 0.78 | 1.17 | 2.86 | 0.85 | 0.87 | 0.89 | 2.60 | 1.32 | 1.13 | 0.81 | 1.67 |
| 4.05 | 0.81 | 1.12 | 0.81 | 1.11 | 0.84 | 0.82 | 0.50 | 1.03 | 1.31 | 1.90 | 0.88 | 1.03 | 2.52 | 1.05 | 0.81 | 0.79 | 2.45 | 1.23 | 1.20 | 0.93 | 1.57 |
| 4.15 | 0.80 | 1.27 | 0.90 | 1.16 | 0.90 | 0.84 | 0.94 | 0.98 | 1.28 | 1.88 | 0.66 | 1.46 | 2.21 | 1.12 | 0.81 | 0.76 | 1.97 | 1.19 | 1.78 | 0.96 | 1.47 |
| 4.25 | 0.80 | 1.35 | 0.95 | 1.18 | 1.00 | 0.84 | 0.60 | 1.01 | 0.89 | 1.27 | 0.75 | 1.73 | 1.93 | 1.20 | 0.83 | 0.76 | 1.84 | 1.07 | 1.43 | 0.99 | 1.34 |
| 4.35 | 0.83 | 1.44 | 1.05 | 1.22 | 1.04 | 0.84 | 0.57 | 0.54 | 0.78 | 1.47 | 0.62 | 1.50 | 1.66 | 1.02 | 0.79 | 0.73 | 1.34 | 1.00 | 1.54 | 0.82 | 1.37 |
| 4.45 | 0.85 | 1.40 | 1.06 | 1.22 | 1.07 | 0.86 | 2.06 | 1.27 | 0.86 | 1.54 | 0.66 | 1.23 | 1.31 | 0.82 | 0.88 | 0.76 | 1.23 | 0.99 | 1.33 | 0.89 | 1.25 |
| 4.55 | 0.86 | 1.37 | 1.18 | 1.20 | 1.20 | 0.91 | 0.26 | 0.91 | 0.70 | 1.67 | 0.56 | 1.53 | 1.04 | 1.02 | 0.83 | 0.78 | 1.08 | 0.94 | 1.18 | 0.81 | 1.26 |
| 4.65 | 0.90 | 1.35 | 1.21 | 1.21 | 1.28 | 0.89 | 0.63 | 1.25 | 0.76 | 1.07 | 0.74 | 1.32 | 1.02 | 1.14 | 0.81 | 0.84 | 0.88 | 0.86 | 1.48 | 1.08 | 1.09 |
| 4.75 | 0.94 | 1.39 | 1.33 | 1.13 | 1.34 | 0.97 | 0.97 | 0.75 | 0.82 | 1.80 | 0.61 | 1.50 | 0.91 | 0.99 | 0.78 | 0.92 | 0.73 | 0.86 | 1.05 | 0.86 | 1.14 |
| 4.85 | 0.98 | 1.39 | 1.35 | 1.12 | 1.44 | 0.93 | 0.92 | 0.92 | 0.64 | 1.21 | 0.67 | 0.95 | 0.82 | 0.98 | 0.73 | 0.96 | 0.69 | 0.81 | 1.04 | 0.85 | 1.18 |
| 4.95 | 1.01 | 1.20 | 1.43 | 1.06 | 1.35 | 0.96 | 1.43 | 1.10 | 0.81 | 1.05 | 0.70 | 1.55 | 0.74 | 1.08 | 0.70 | 0.96 | 0.67 | 0.84 | 1.16 | 0.89 | 1.17 |
| 5.05 | 1.04 | 1.15 | 1.36 | 1.03 | 1.40 | 0.98 | 0.53 | 1.14 | 0.89 | 1.35 | 0.64 | 1.11 | 0.73 | 0.86 | 0.73 | 1.05 | 0.69 | 0.78 | 1.06 | 0.79 | 1.15 |
| 5.15 | 1.08 | 1.12 | 1.40 | 1.00 | 1.33 | 0.97 | 1.02 | 0.79 | 0.76 | 1.15 | 0.54 | 1.35 | 0.68 | 1.02 | 0.75 | 1.06 | 0.69 | 0.81 | 0.95 | 0.73 | 1.18 |
| 5.25 | 1.10 | 1.09 | 1.33 | 1.00 | 1.25 | 0.96 | 1.67 | 1.00 | 0.84 | 1.32 | 0.71 | 1.16 | 0.71 | 0.84 | 0.78 | 1.10 | 0.74 | 0.83 | 0.99 | 0.82 | 1.11 |
| 5.35 | 1.11 | 0.98 | 1.24 | 0.96 | 1.20 | 0.94 | 1.23 | 1.33 | 0.89 | 1.16 | 0.81 | 1.09 | 0.75 | 0.83 | 0.79 | 1.10 | 0.76 | 0.80 | 0.95 | 0.78 | 1.21 |
| 5.45 | 1.11 | 0.97 | 1.18 | 0.97 | 1.12 | 0.95 | 0.92 | 0.77 | 1.02 | 1.23 | 0.68 | 1.30 | 0.64 | 0.98 | 0.89 | 1.11 | 0.75 | 0.83 | 0.77 | 0.78 | 1.17 |
| 5.55 | 1.12 | 0.97 | 1.12 | 0.97 | 1.05 | 0.94 | 1.05 | 0.84 | 0.93 | 1.05 | 0.70 | 0.92 | 0.81 | 0.85 | 0.62 | 1.15 | 0.73 | 0.83 | 0.68 | 0.79 | 1.09 |
| 5.65 | 1.11 | 0.92 | 1.04 | 0.97 | 1.03 | 0.92 | 1.35 | 0.85 | 0.96 | 0.95 | 0.67 | 1.31 | 0.73 | 0.98 | 0.77 | 1.15 | 0.79 | 0.85 | 0.68 | 0.78 | 1.26 |
| 5.75 | 1.10 | 0.95 | 0.94 | 0.99 | 0.94 | 0.96 | 0.90 | 1.02 | 0.95 | 1.17 | 0.76 | 1.02 | 0.85 | 0.99 | 0.82 | 1.13 | 0.84 | 0.84 | 0.86 | 0.87 | 1.13 |
| 5.85 | 1.10 | 0.91 | 0.97 | 1.00 | 0.90 | 0.94 | 0.87 | 1.21 | 0.90 | 1.41 | 0.74 | 0.85 | 0.84 | 0.88 | 0.71 | 1.17 | 0.86 | 0.88 | 0.77 | 0.90 | 1.17 |
| 5.95 | 1.06 | 0.93 | 0.90 | 1.00 | 0.89 | 0.93 | 1.22 | 1.07 | 1.04 | 0.98 | 0.78 | 1.15 | 0.90 | 0.96 | 0.90 | 1.13 | 0.84 | 0.89 | 0.98 | 0.85 | 1.31 |

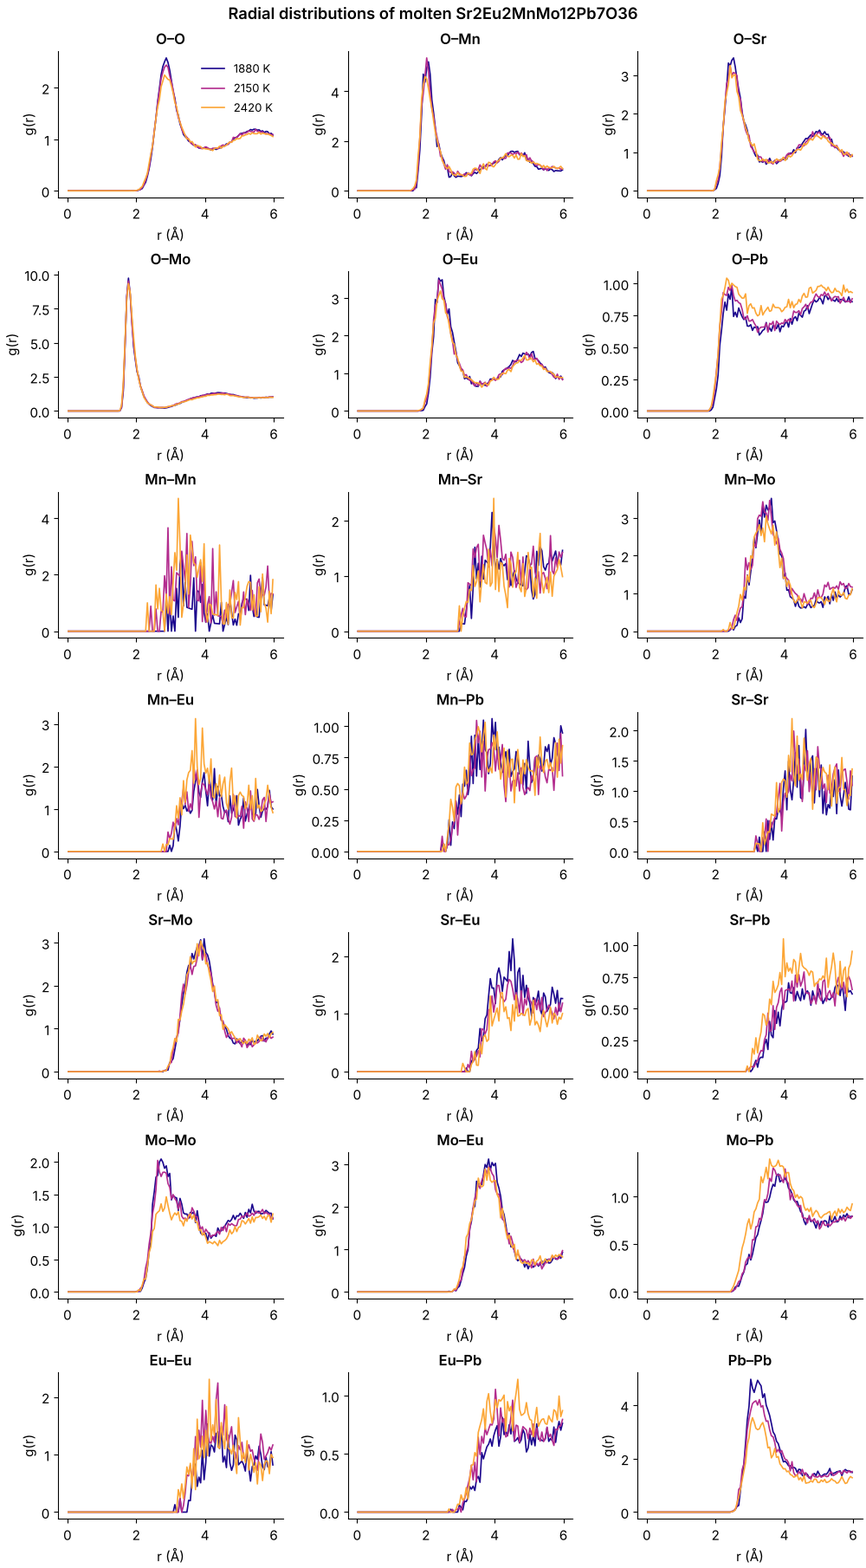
The radial distribution of each pair of elements in molten Sr2Eu2MnMo12Pb7O36, at 1880, 2150 and 2420 K.

The number of neighbours is the integral of 4πr²ρ g(r) out to the minimum after the first peak, on the finer steps. A peak under 0.8 doesn't count, and a pair is left out unless g(r), smoothed, then falls to under 1 and under 0.6 of the peak within the range gathered.

| T (K) | Pair | Peak (Å) | Height | Minimum (Å) | Of the second round the first | Of the first round the second |
| --- | --- | --- | --- | --- | --- | --- |
| 1880 | O–O | 2.88 | 2.6 | 4.20 | 9.51 | 9.51 |
| 2150 | O–O | 2.88 | 2.4 | 4.20 | 9.25 | 9.25 |
| 2420 | O–O | 2.83 | 2.2 | 4.20 | 8.72 | 8.72 |
| 1880 | O–Mn | 2.08 | 5.2 | 2.95 | 0.13 | 4.71 |
| 2150 | O–Mn | 2.02 | 5.3 | 3.10 | 0.14 | 4.97 |
| 2420 | O–Mn | 1.98 | 4.6 | 3.15 | 0.13 | 4.78 |
| 1880 | O–Sr | 2.53 | 3.4 | 3.50 | 0.38 | 6.81 |
| 2150 | O–Sr | 2.43 | 3.2 | 3.70 | 0.41 | 7.30 |
| 2420 | O–Sr | 2.43 | 3.2 | 3.65 | 0.38 | 6.77 |
| 1880 | O–Mo | 1.78 | 9.7 | 2.85 | 1.43 | 4.28 |
| 2150 | O–Mo | 1.78 | 9.5 | 2.70 | 1.38 | 4.13 |
| 2420 | O–Mo | 1.78 | 9.3 | 2.80 | 1.37 | 4.12 |
| 1880 | O–Eu | 2.38 | 3.5 | 3.50 | 0.38 | 6.84 |
| 2150 | O–Eu | 2.38 | 3.5 | 3.50 | 0.37 | 6.65 |
| 2420 | O–Eu | 2.43 | 3.2 | 3.65 | 0.38 | 6.77 |
| 1880 | Mn–Mn | 3.33 | 2.8 | 3.55 | 0.08 | 0.08 |
| 2420 | Mn–Mn | 2.58 | 1.6 | 2.85 | 0.02 | 0.02 |
| 1880 | Mn–Sr | 3.93 | 2.1 | 4.75 | 0.58 | 0.29 |
| 2150 | Mn–Sr | 4.12 | 1.9 | 4.95 | 0.76 | 0.38 |
| 2420 | Mn–Sr | 3.98 | 2.4 | 4.35 | 0.34 | 0.17 |
| 1880 | Mn–Mo | 3.62 | 3.5 | 4.55 | 5.44 | 0.45 |
| 2150 | Mn–Mo | 3.38 | 3.4 | 4.75 | 6.14 | 0.51 |
| 2420 | Mn–Mo | 3.48 | 3.0 | 4.90 | 5.72 | 0.48 |
| 1880 | Mn–Eu | 3.78 | 1.8 | 5.05 | 0.80 | 0.40 |
| 2150 | Mn–Eu | 3.68 | 2.0 | 5.50 | 0.99 | 0.49 |
| 2150 | Mn–Pb | 3.48 | 1.0 | 4.95 | 1.48 | 0.21 |
| 1880 | Sr–Sr | 4.62 | 2.0 | 5.25 | 0.76 | 0.76 |
| 2420 | Sr–Sr | 4.23 | 2.2 | 5.85 | 1.23 | 1.23 |
| 1880 | Sr–Mo | 3.98 | 3.1 | 5.25 | 7.28 | 1.21 |
| 2150 | Sr–Mo | 3.88 | 3.0 | 5.40 | 7.24 | 1.21 |
| 2420 | Sr–Mo | 3.88 | 3.0 | 5.15 | 6.61 | 1.10 |
| 1880 | Mo–Mo | 2.73 | 2.0 | 4.20 | 3.22 | 3.22 |
| 2150 | Mo–Mo | 2.62 | 2.0 | 4.25 | 3.20 | 3.20 |
| 2420 | Mo–Mo | 2.88 | 1.5 | 4.40 | 2.87 | 2.87 |
| 1880 | Mo–Eu | 3.83 | 3.1 | 5.00 | 1.11 | 6.67 |
| 2150 | Mo–Eu | 3.83 | 2.9 | 5.40 | 1.21 | 7.26 |
| 2420 | Mo–Eu | 3.83 | 2.9 | 4.95 | 1.00 | 5.98 |
| 1880 | Mo–Pb | 3.83 | 1.2 | 4.95 | 2.10 | 3.61 |
| 2150 | Mo–Pb | 3.68 | 1.3 | 5.10 | 2.33 | 3.99 |
| 2420 | Mo–Pb | 3.83 | 1.4 | 5.10 | 2.61 | 4.47 |
| 1880 | Eu–Eu | 4.48 | 1.5 | 5.35 | 0.71 | 0.71 |
| 2420 | Eu–Eu | 4.12 | 2.3 | 5.55 | 0.95 | 0.95 |

## Diffusion

The mean squared displacement of O, in Å²:

| Time (ps) | 1880 K | 2150 K | 2420 K |
| --- | --- | --- | --- |
| 0.1 | 0.67 | 0.78 | 0.96 |
| 0.2 | 1.31 | 1.58 | 1.96 |
| 0.3 | 1.84 | 2.27 | 2.85 |
| 0.4 | 2.32 | 2.90 | 3.68 |
| 0.7 | 3.59 | 4.57 | 5.99 |
| 1.2 | 5.38 | 7.00 | 9.43 |
| 1.9 | 7.56 | 10.01 | 13.87 |
| 3.1 | 10.97 | 14.69 | 20.83 |
| 5.0 | 15.72 | 21.32 | 31.02 |
| 7.5 | 21.24 | 29.75 | 43.70 |
| 10.0 | 26.63 | 37.70 | 56.41 |
| 12.5 | 31.80 | 46.50 | 68.17 |
| 15.0 | 37.45 | 55.28 | 81.14 |
| 17.5 | 42.86 | 64.04 | 93.29 |
| 20.0 | 49.35 | 71.72 | 105.14 |

The mean squared displacement of Mn, in Å²:

| Time (ps) | 1880 K | 2150 K | 2420 K |
| --- | --- | --- | --- |
| 0.1 | 0.48 | 0.55 | 0.66 |
| 0.2 | 1.00 | 1.18 | 1.50 |
| 0.3 | 1.43 | 1.69 | 2.24 |
| 0.4 | 1.80 | 2.15 | 2.95 |
| 0.7 | 2.84 | 3.46 | 4.94 |
| 1.2 | 4.31 | 5.37 | 8.11 |
| 1.9 | 6.31 | 7.89 | 12.57 |
| 3.1 | 9.46 | 12.04 | 20.05 |
| 5.0 | 13.41 | 17.28 | 32.60 |
| 7.5 | 17.87 | 24.27 | 46.51 |
| 10.0 | 21.52 | 32.56 | 62.79 |
| 12.5 | 25.73 | 40.33 | 78.57 |
| 15.0 | 29.24 | 48.62 | 93.02 |
| 17.5 | 32.02 | 55.06 | 115.05 |
| 20.0 | 34.56 | 60.14 | 134.00 |

The mean squared displacement of Sr, in Å²:

| Time (ps) | 1880 K | 2150 K | 2420 K |
| --- | --- | --- | --- |
| 0.1 | 0.37 | 0.43 | 0.50 |
| 0.2 | 0.86 | 1.00 | 1.23 |
| 0.3 | 1.26 | 1.49 | 1.88 |
| 0.4 | 1.60 | 1.92 | 2.47 |
| 0.7 | 2.46 | 3.06 | 4.12 |
| 1.2 | 3.69 | 4.73 | 6.66 |
| 1.9 | 5.11 | 6.73 | 9.97 |
| 3.1 | 7.40 | 9.84 | 14.76 |
| 5.0 | 10.47 | 14.66 | 22.07 |
| 7.5 | 13.74 | 20.51 | 31.73 |
| 10.0 | 16.99 | 26.30 | 42.25 |
| 12.5 | 20.53 | 31.61 | 54.72 |
| 15.0 | 24.18 | 36.88 | 63.92 |
| 17.5 | 27.38 | 41.72 | 74.28 |
| 20.0 | 29.51 | 48.49 | 81.22 |

The mean squared displacement of Mo, in Å²:

| Time (ps) | 1880 K | 2150 K | 2420 K |
| --- | --- | --- | --- |
| 0.1 | 0.24 | 0.28 | 0.33 |
| 0.2 | 0.56 | 0.67 | 0.84 |
| 0.3 | 0.84 | 1.04 | 1.35 |
| 0.4 | 1.10 | 1.38 | 1.85 |
| 0.7 | 1.79 | 2.34 | 3.28 |
| 1.2 | 2.79 | 3.80 | 5.60 |
| 1.9 | 4.07 | 5.68 | 8.78 |
| 3.1 | 6.24 | 8.79 | 14.07 |
| 5.0 | 9.54 | 13.33 | 21.65 |
| 7.5 | 13.38 | 19.11 | 30.95 |
| 10.0 | 17.15 | 24.88 | 40.36 |
| 12.5 | 20.92 | 30.84 | 50.36 |
| 15.0 | 25.25 | 36.59 | 60.19 |
| 17.5 | 29.64 | 42.64 | 70.19 |
| 20.0 | 34.70 | 47.24 | 81.31 |

The mean squared displacement of Eu, in Å²:

| Time (ps) | 1880 K | 2150 K | 2420 K |
| --- | --- | --- | --- |
| 0.1 | 0.25 | 0.28 | 0.33 |
| 0.2 | 0.69 | 0.77 | 0.94 |
| 0.3 | 1.09 | 1.23 | 1.56 |
| 0.4 | 1.45 | 1.64 | 2.13 |
| 0.7 | 2.30 | 2.71 | 3.70 |
| 1.2 | 3.51 | 4.26 | 6.03 |
| 1.9 | 5.05 | 6.27 | 9.03 |
| 3.1 | 7.52 | 9.75 | 13.60 |
| 5.0 | 11.18 | 14.47 | 20.01 |
| 7.5 | 15.34 | 20.87 | 27.87 |
| 10.0 | 19.69 | 27.24 | 36.26 |
| 12.5 | 23.99 | 34.47 | 43.55 |
| 15.0 | 27.80 | 42.01 | 52.86 |
| 17.5 | 29.87 | 49.46 | 64.79 |
| 20.0 | 33.22 | 57.37 | 74.11 |

The mean squared displacement of Pb, in Å²:

| Time (ps) | 1880 K | 2150 K | 2420 K |
| --- | --- | --- | --- |
| 0.1 | 0.21 | 0.24 | 0.27 |
| 0.2 | 0.67 | 0.78 | 0.89 |
| 0.3 | 1.20 | 1.42 | 1.67 |
| 0.4 | 1.74 | 2.09 | 2.50 |
| 0.7 | 3.32 | 4.18 | 5.13 |
| 1.2 | 5.78 | 7.61 | 9.47 |
| 1.9 | 9.01 | 12.13 | 15.12 |
| 3.1 | 14.17 | 19.02 | 24.01 |
| 5.0 | 22.25 | 29.08 | 36.86 |
| 7.5 | 33.05 | 41.46 | 53.71 |
| 10.0 | 43.28 | 53.17 | 70.04 |
| 12.5 | 53.22 | 65.14 | 85.37 |
| 15.0 | 63.69 | 78.80 | 100.38 |
| 17.5 | 73.30 | 89.54 | 114.66 |
| 20.0 | 83.97 | 100.66 | 126.44 |

D is a sixth of the slope between a tenth and four tenths of the run, with an error from resampling the atoms. The table has it in 10⁻⁵ cm²/s, which is a tenth of an Å²/ps.

| Element | 1880 K | 2150 K | 2420 K |
| --- | --- | --- | --- |
| O | 3.69 ± 0.21 | 5.65 ± 0.32 | 8.24 ± 0.35 |
| Mn | 2.37 ± 0.67 | 4.91 ± 1.90 | 11.23 ± 1.94 |
| Sr | 2.18 ± 0.28 | 3.68 ± 1.25 | 6.77 ± 1.17 |
| Mo | 2.76 ± 0.29 | 3.82 ± 0.31 | 6.60 ± 0.46 |
| Eu | 2.46 ± 0.32 | 4.78 ± 0.99 | 6.02 ± 1.03 |
| Pb | 6.81 ± 0.80 | 8.01 ± 0.74 | 10.02 ± 1.09 |

## Ionic conductivity

If the ions moved independently with their nominal charges, σ would be Σ N q² D / (V kT), which is 16.02 S/cm when q is in e, D in Å²/ps, V in Å³ and kT in eV. At 1880 K that is 16.02 × (216 × 2² × 0.3689 + 6 × 2² × 0.2368 + 12 × 2² × 0.2180 + 72 × 4² × 0.2764 + 12 × 2² × 0.2459 + 42 × 2² × 0.6812)/(7191 × 0.1620) = 10.72 S/cm. Ions that are bound in a complex move together and carry less. So the second value uses the growth of the squared total dipole, Σ q r, between 1 and 3 ps, in the place of 6 t Σ N q² D. Its error is from five blocks.

| T (K) | Independent (S/cm) | Dipole's growth over 6 t V (e²/Å ps) | Together (S/cm) |
| --- | --- | --- | --- |
| 1880 | 10.72 ± 0.55 | 7.68e-2 ± 1.01e-2 | 7.59 ± 1.00 |
| 2150 | 13.11 ± 0.56 | 8.93e-2 ± 1.91e-2 | 7.72 ± 1.65 |
| 2420 | 17.35 ± 0.64 | 1.09e-1 ± 2.09e-2 | 8.41 ± 1.60 |

## Viscosity

The viscosity is V/kT times the integral of a shear stress's correlation with itself. Five independent shear stresses were followed, each in two halves of the run, and the error is the standard error of those ten. The table has the integral in mPa s against its upper limit.

| Limit (ps) | 1880 K | 2150 K | 2420 K |
| --- | --- | --- | --- |
| 0.2 | 1.52 ± 0.06 | 1.05 ± 0.06 | 1.02 ± 0.07 |
| 0.4 | 1.93 ± 0.11 | 1.28 ± 0.09 | 1.16 ± 0.10 |
| 0.6 | 2.12 ± 0.17 | 1.35 ± 0.12 | 1.16 ± 0.13 |
| 0.8 | 2.32 ± 0.24 | 1.43 ± 0.12 | 1.18 ± 0.15 |
| 1.0 | 2.34 ± 0.30 | 1.42 ± 0.12 | 1.15 ± 0.16 |
| 1.2 | 2.39 ± 0.36 | 1.49 ± 0.13 | 1.19 ± 0.18 |
| 1.4 | 2.50 ± 0.42 | 1.51 ± 0.13 | 1.24 ± 0.21 |
| 1.6 | 2.55 ± 0.51 | 1.48 ± 0.15 | 1.24 ± 0.21 |
| 1.8 | 2.50 ± 0.58 | 1.49 ± 0.15 | 1.19 ± 0.23 |
| 2.0 | 2.50 ± 0.64 | 1.41 ± 0.14 | 1.20 ± 0.26 |
| 2.2 | 2.56 ± 0.71 | 1.48 ± 0.14 | 1.17 ± 0.28 |
| 2.4 | 2.59 ± 0.77 | 1.50 ± 0.18 | 1.13 ± 0.30 |
| 2.6 | 2.66 ± 0.84 | 1.40 ± 0.20 | 1.06 ± 0.31 |
| 2.8 | 2.73 ± 0.91 | 1.39 ± 0.21 | 1.02 ± 0.34 |
| 3.0 | 2.71 ± 0.98 | 1.33 ± 0.24 | 0.99 ± 0.37 |
| 3.2 | 2.67 ± 1.02 | 1.28 ± 0.29 | 1.00 ± 0.39 |
| 3.4 | 2.74 ± 1.06 | 1.29 ± 0.31 | 1.07 ± 0.39 |
| 3.6 | 2.77 ± 1.08 | 1.24 ± 0.34 | 1.14 ± 0.35 |
| 3.8 | 2.81 ± 1.09 | 1.25 ± 0.33 | 1.20 ± 0.33 |
| 4.0 | 2.96 ± 1.13 | 1.25 ± 0.33 | 1.21 ± 0.33 |

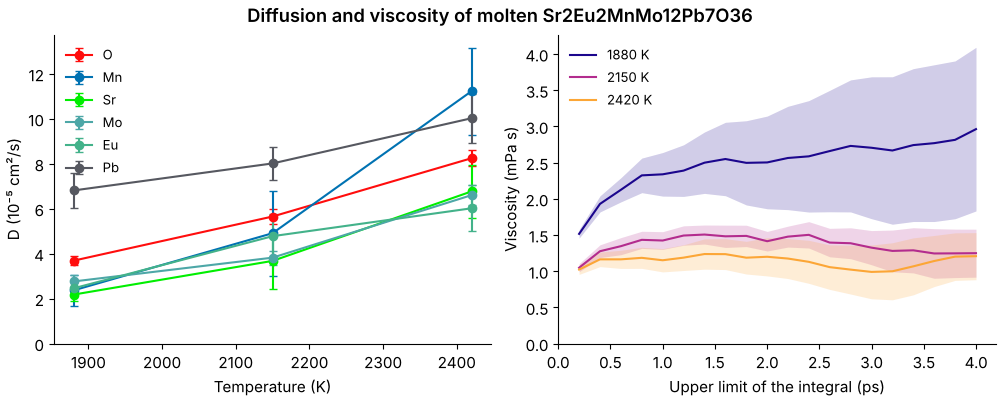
Each element's diffusion coefficient in molten Sr2Eu2MnMo12Pb7O36 against temperature (left), and the Green–Kubo integral of its shear stress with its standard error (right). Its noise grows with the limit, so a viscosity is read from the first stretch that rises by under 15%, if there is one, and leaves out any later drift.

Noise grows with the limit, so the value taken is the mean over the first stretch, from 0.6, 1, 1.4 or 2 ps to twice that, in which the integral rises by under 15%. Half that stretch's change is added to its error in quadrature. Failing such a stretch the last is used, and gives only a lower limit if the rise is larger than the error. At 1880 K it is 2.29 ± 0.30 mPa s, from 0.6 to 1.2 ps. At 2150 K it is 1.42 ± 0.14 mPa s, from 0.6 to 1.2 ps. At 2420 K it is 1.17 ± 0.15 mPa s, from 0.6 to 1.2 ps.
